# Bound pairs of defects: Fe5Ni4O2F14, polymorph F1

The nominal charges in Fe5Ni4O2F14 are Fe +2, Ni +2, O -2 and F -1.

Defects of opposite charge attract, and two antisites that undo each other can sit side by side. So the cheapest neutral exchanges or pairs of vacancies were put in one cell and relaxed, the first on its chosen site and the second on the nearest site of its kind. A vacancy near its own interstitial wasn't tried. Such a pair may heal, but where it doesn't it can be much cheaper than the two apart. Such a cell is neutral, but its dipole still meets its images. That is taken away as for two point charges, of the size that the two have when apart, in the static permittivity, and half of it joins the error bar, taken at their nominal charges if those are larger.

The supercell of 100 atoms, the settings of VASP's r²SCAN+rVV10+U, the formation energy and the crystal's chemical potentials are those of the native point defects. There the perfect cell's energy was −870.8220 eV, and the band edges gave E_v = 3.420 eV and a gap of 1.66 eV.

The valence top is a level of single Fe ions. So where a host Fe holds a defect's carrier, a transition level within 0.1 eV of that edge is that of the host's own holes, which the defect hardly binds. Each charge's carriers may have ended on other ions, so such a level that skips a charge is no sign of a negative U.

## The Fe-on-Ni antisite with the Ni-on-Fe antisite

The two sites are 3.10 Å apart in the perfect crystal. VASP printed this energy after each step of the relaxation, in eV, and then these last iterations.

```
   1 F= -.87034832E+03 E0= -.87034832E+03  d E =-.175347E-37  mag=    -0.0000
   1 F= -.87075901E+03 E0= -.87075901E+03  d E =-.870759E+03  mag=    -0.0000
   2 F= -.87080812E+03 E0= -.87080812E+03  d E =-.870808E+03  mag=    -0.0000
   3 F= -.87081368E+03 E0= -.87081368E+03  d E =-.870814E+03  mag=    -0.0000
   4 F= -.87081152E+03 E0= -.87081152E+03  d E =-.870812E+03  mag=    -0.0000
   5 F= -.87081911E+03 E0= -.87081911E+03  d E =-.870819E+03  mag=    -0.0000
   6 F= -.87082120E+03 E0= -.87082120E+03  d E =-.870821E+03  mag=    -0.0000
   7 F= -.87078735E+03 E0= -.87078735E+03  d E =-.870787E+03  mag=    -0.0000
   8 F= -.87082336E+03 E0= -.87082336E+03  d E =-.870823E+03  mag=    -0.0000
   9 F= -.87082131E+03 E0= -.87082131E+03  d E =-.870821E+03  mag=    -0.0000
  10 F= -.87082436E+03 E0= -.87082436E+03  d E =-.870824E+03  mag=    -0.0000
  11 F= -.87081135E+03 E0= -.87081135E+03  d E =-.870811E+03  mag=    -0.0000
  12 F= -.87082536E+03 E0= -.87082536E+03  d E =-.870825E+03  mag=    -0.0000
  13 F= -.87082557E+03 E0= -.87082557E+03  d E =-.870826E+03  mag=    -0.0000
   1 F= -.87081440E+03 E0= -.87081440E+03  d E =-.949344E-13  mag=    -0.0000

       N       E                     dE             d eps       ncg     rms          rms(c)
DAV:   1    -0.870814370120E+03   -0.87081E+03   -0.13320E-03   896   0.138E-01    0.717E-02
DAV:   2    -0.870814392372E+03   -0.22253E-04   -0.22321E-04   832   0.533E-02    0.596E-02
DAV:   3    -0.870814402983E+03   -0.10610E-04   -0.56060E-05   832   0.282E-02
   1 F= -.87081440E+03 E0= -.87081440E+03  d E =-.949344E-13  mag=    -0.0000

  free  energy   TOTEN  =      -870.81440298 eV
  energy  without entropy=     -870.81440298  energy(sigma->0) =     -870.81440298
```

With the other k-point the same atoms gave this.

```
   1 F= -.86998385E+03 E0= -.86998385E+03  d E =-.125389E-11  mag=    -0.0000
```

Among the native defects, the two relaxed states gave these values.

| State | E_defect − E_perfect (eV) | Far atoms' constant (V) | E_corr (eV) | E_f against the pure elements, at E_F = 0 (eV) |
|---|---|---|---|---|
| Fe-on-Ni antisite at 0 | −2.906 | 0.000 | 0.000 | −0.36 |
| Ni-on-Fe antisite at 0 | 2.825 | 0.000 | 0.000 | 0.28 |

The pair's cell lies −870.8144 − (−870.8220) = 0.008 eV from the perfect one, and its largest force ended at 0.146 eV/Å. The relaxation and the second sampling of k took 283 min of wall time on 16 CPU cores. Far apart the two are cheapest at charges 0 and 0, where they cost (−2.906) + (0.000) + (2.825) + (0.000) = −0.081 eV, counting each one's difference and its correction. Their binding energy is −0.081 − (0.008) = −0.09 ± 3.88 eV, where a positive value means that they attract. The error bar covers the k-points, the corrections and the three relaxations, and leaves out strain between images and the functional. An exchange adds and removes nothing, so the pair costs 0.01 eV under any conditions.

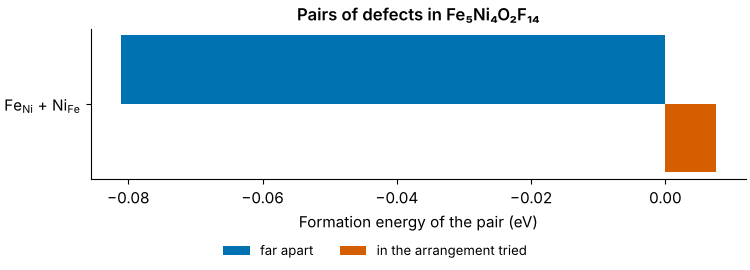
Each neutral pair's formation energy with its two defects far apart, and with the second on the nearest site of its kind to the first one's chosen site, which needn't be the closest pair in the crystal. The difference is their binding energy. A subscript is the site.

One arrangement of each pair was tried: the first defect on its chosen site, and the second on the nearest to that, which needn't be its own best. Another may bind more strongly.
